# The vibrations of K12Mg4Zn3Sn5F36

The nominal charges in K12Mg4Zn3Sn5F36 are K +1, Mg +2, Zn +2, Sn +2 and F -1. These are the harmonic vibrations of its low states, in a learned interatomic potential.

## S1, at 0.0 meV/atom

Harmonic phonons, in a supercell of 120 atoms: the mean frequency is 6.76 THz and the highest 16.63 THz.
This small supercell only interpolates most wave vectors, so imaginary modes in it are weak evidence of instability. They came out at q = (0.5, 0, 0), 1.22i THz (its cell is too large to follow); q = (0.5, 0, 0.5), 1.21i THz (its cell is too large to follow); q = (0, 0.5, 0.5), 1.16i THz (its cell is too large to follow); q = (0, 0.5, 0), 1.16i THz (its cell is too large to follow).
On the mesh, 0.4% of the modes came out below 0.3i THz. Imaginary modes count as real in what follows.
The zero-point energy is 42.0 meV/atom. The vibrational free energy is -4.4 meV/atom at 300 K and -281.9 at 900 K, with entropies of 3.54 and 6.68 k per atom.

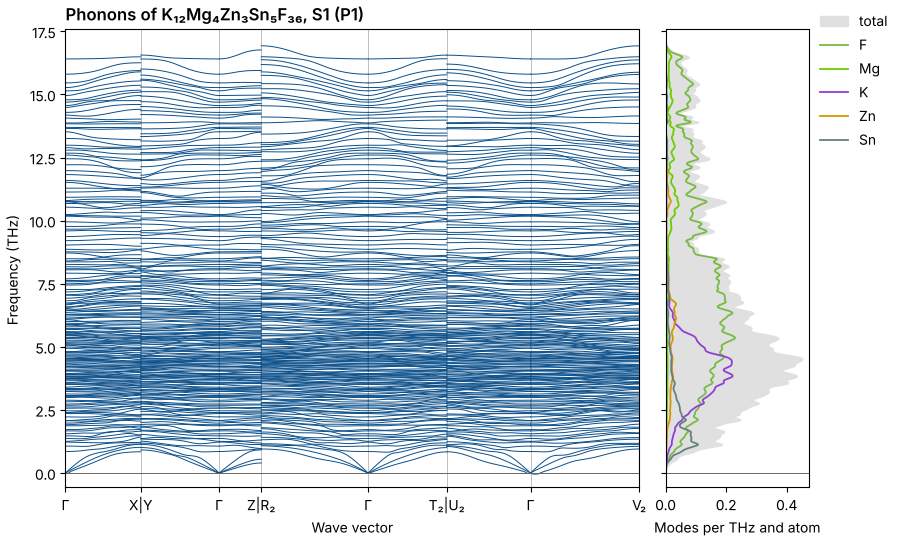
The phonon dispersion of S1, the lowest state, and its density of states by element, from finite displacements in a supercell of 480 atoms in the learned potential, with no splitting of longitudinal and transverse optical modes at Γ. No branch is imaginary by more than 0.1i THz. The search's smaller supercell had given 1.22i THz at q = (0.5, 0, 0), which this one doesn't bear out. The top tenth of the frequency range, which ends near 16.9 THz, is 78% F and 18% Mg by kinetic energy, and the lowest 15% of the modes are 38% F, 32% Sn and 24% K.

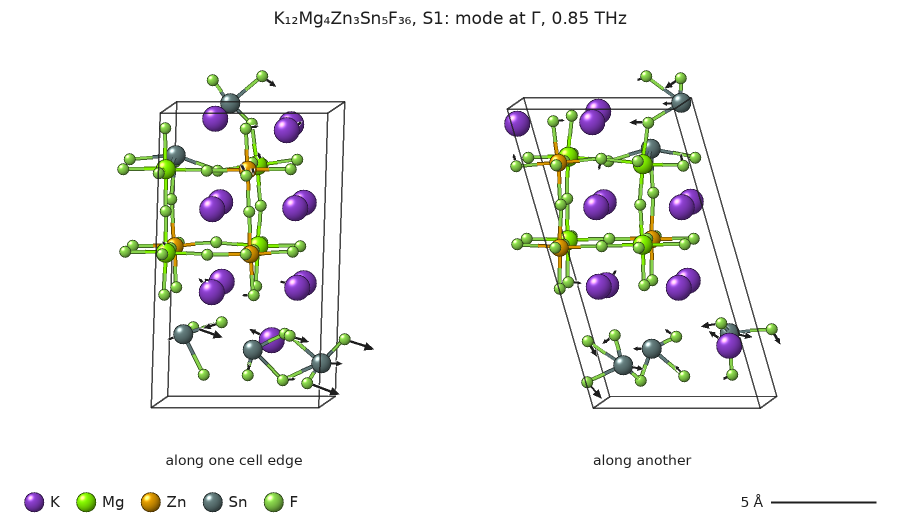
The lowest optical mode at Γ, in S1: 0.85 THz (28 cm⁻¹). By kinetic energy it is 49% Sn, 39% F and 10% K. The arrows give the atoms' displacements, much enlarged and seen along two edges of the cell. Those under 15% of the largest are left out.

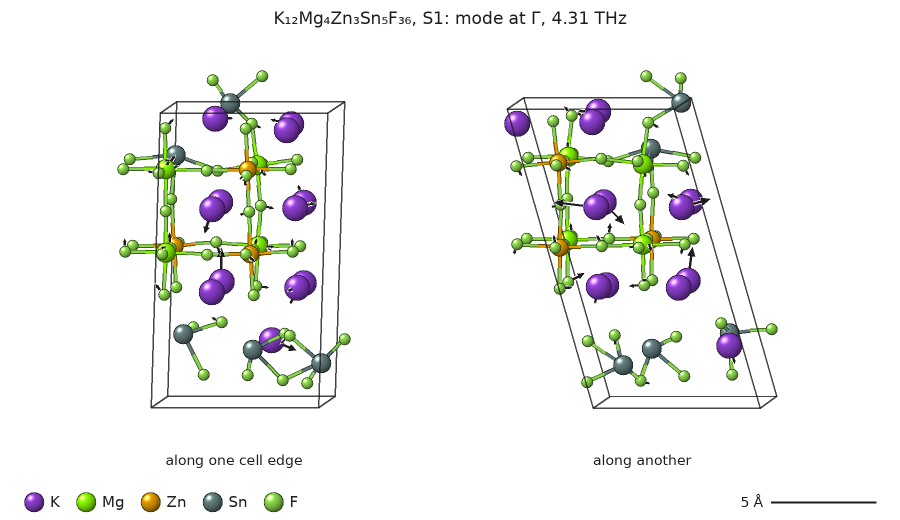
The mode at Γ in which K carries most of the motion, in S1: 4.31 THz (144 cm⁻¹). By kinetic energy it is 72% K and 18% F. The arrows give the atoms' displacements, much enlarged and seen along two edges of the cell. Those under 15% of the largest are left out.

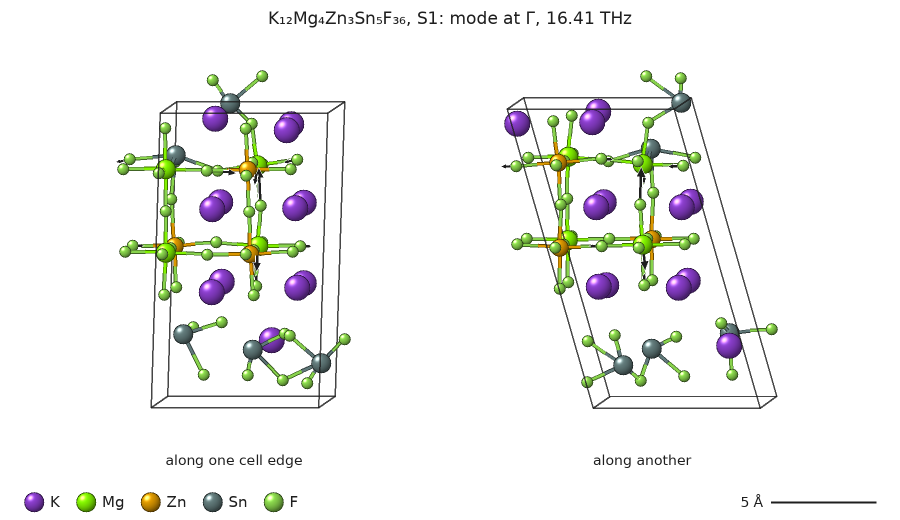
The highest mode at Γ, in S1: 16.41 THz (547 cm⁻¹). By kinetic energy it is 76% F and 23% Mg. The arrows give the atoms' displacements, much enlarged and seen along two edges of the cell. Those under 15% of the largest are left out.

## S9, at +0.5 meV/atom

Harmonic phonons, in a supercell of 120 atoms: the mean frequency is 6.69 THz and the highest 16.25 THz.
This small supercell only interpolates most wave vectors, so imaginary modes in it are weak evidence of instability. They came out at q = (0, 0.5, 0.5), 0.93i THz (its cell is too large to follow); q = (0.5, 0.5, 0.5), 0.87i THz (its cell is too large to follow); q = (0.5, 0.5, 0), 0.78i THz (its cell is too large to follow); q = (0, 0.5, 0), 0.76i THz (its cell is too large to follow).
On the mesh, 0.1% of the modes came out below 0.3i THz. Imaginary modes count as real in what follows.
The zero-point energy is 41.5 meV/atom. The vibrational free energy is -4.5 meV/atom at 300 K and -282.1 at 900 K, with entropies of 3.54 and 6.68 k per atom.

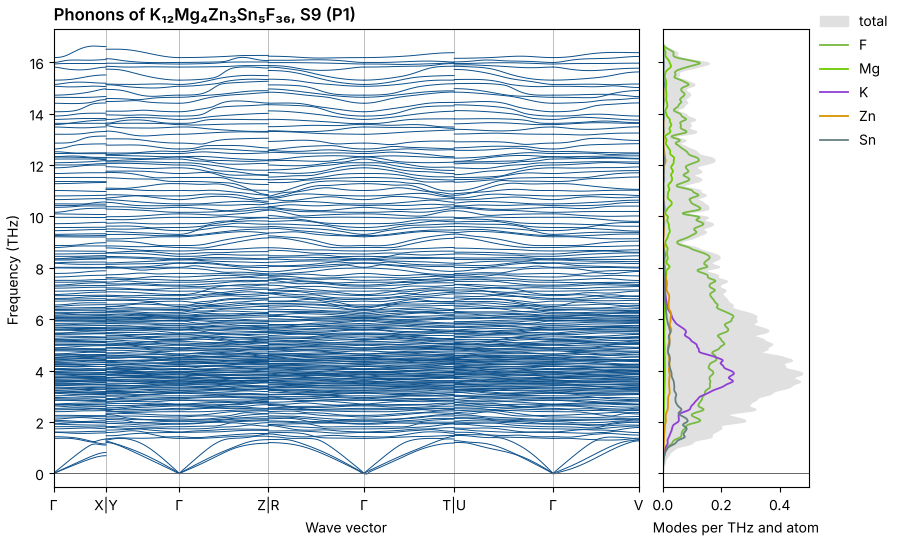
The phonon dispersion of S9, at +0.5 meV/atom, and its density of states by element, from finite displacements in a supercell of 960 atoms in the learned potential, with no splitting of longitudinal and transverse optical modes at Γ. No branch is imaginary by more than 0.1i THz. The search's smaller supercell had given 0.93i THz at q = (0, 0.5, 0.5), which this one doesn't bear out. The top tenth of the frequency range, which ends near 16.6 THz, is 78% F and 17% Mg by kinetic energy, and the lowest 15% of the modes are 41% F, 28% Sn and 25% K.

## S14, at +0.9 meV/atom

Harmonic phonons, in a supercell of 120 atoms: the mean frequency is 6.73 THz and the highest 16.80 THz.
This small supercell only interpolates most wave vectors, so imaginary modes in it are weak evidence of instability. They came out at q = (0, 0.5, 0.5), 1.32i THz (its cell is too large to follow); q = (0, 0.5, 0), 1.31i THz (its cell is too large to follow); q = (0.5, 0, 0.5), 1.02i THz (its cell is too large to follow); q = (0.5, 0, 0), 1.01i THz (its cell is too large to follow).
On the mesh, 0.6% of the modes came out below 0.3i THz. Imaginary modes count as real in what follows.
The zero-point energy is 41.8 meV/atom. The vibrational free energy is -4.0 meV/atom at 300 K and -280.5 at 900 K, with entropies of 3.52 and 6.66 k per atom.

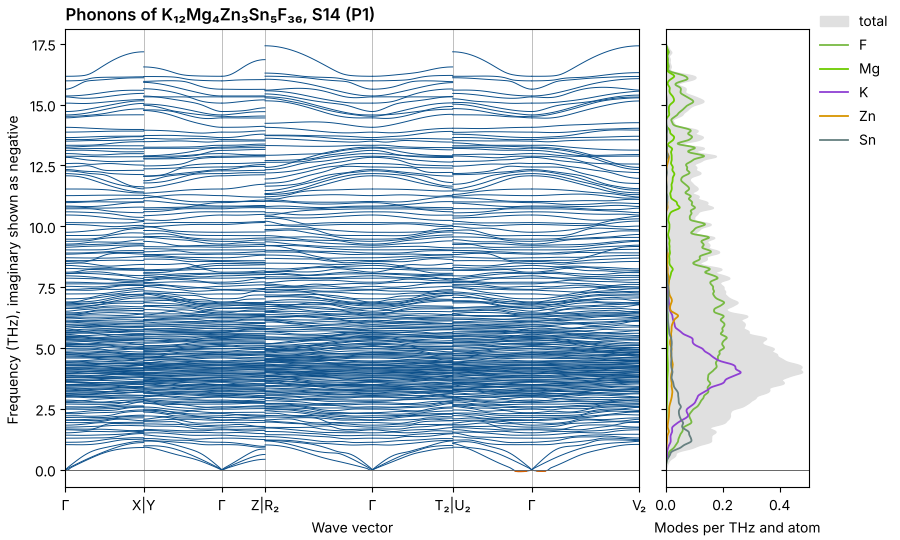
The phonon dispersion of S14, at +0.9 meV/atom, and its density of states by element, from finite displacements in a supercell of 480 atoms in the learned potential, with no splitting of longitudinal and transverse optical modes at Γ. No branch is imaginary by more than 0.1i THz. The search's smaller supercell had given 1.32i THz at q = (0, 0.5, 0.5), which this one doesn't bear out. The top tenth of the frequency range, which ends near 17.4 THz, is 71% F and 27% Mg by kinetic energy, and the lowest 15% of the modes are 38% F, 31% Sn and 25% K.
